# Thermal conductivity of the lattice: Cs5NaSb2O8, polymorph F1

The DFT runs are in VASP (r²SCAN+rVV10).

The nominal charges in Cs5NaSb2O8 are Cs +1, Na +1, Sb +5 and O -2.

The phonons here are calculated in the learned interatomic potential that was used for the structure search.

Phonons carry heat in two ways. Each mode travels as a particle until it is scattered, which gives κ = Σ c·v·v·τ/V from its heat capacity c, group velocity v and lifetime τ. Where branches lie closer together than their widths, heat also passes between them like a wave. That second part, the coherence, comes from the terms of the Green–Kubo formula that join two different branches at one wave vector, each weighted by a Lorentzian of their difference in frequency with the sum of their widths. It is negligible in simple crystals, but its share grows with temperature, and it can dominate in large or soft cells. Both need the modes' widths, and so the cubic part of the energy.

Polymorph F1's values are those of ordering F1-1 (P-1, 32 atoms) alone. It stands for 100% of the weight at 300 K, which is its own and that of any other orderings that weren't calculated and are assigned to it. It is periodic, so disorder among the sites isn't included.

## Polymorph F1

The structure (32 atoms in the primitive cell) is at rest in the potential, and its harmonic constants come from a supercell of 256 atoms.

### How anharmonic it is

Six supercells were drawn at each temperature from the harmonic phonons' own distribution of displacements, with zero-point motion and without modes under 0.3 THz. The measure is the rms of the force that the harmonic constants miss, over the rms of the whole force. Perturbation theory is taken here to be rough where that passes 0.4.

| T (K) | All atoms | O | Na | Sb | Cs |
| --- | --- | --- | --- | --- | --- |
| 100 | 0.203 | 0.215 | 0.216 | 0.184 | 0.246 |
| 300 | 0.383 | 0.445 | 0.365 | 0.279 | 0.448 |
| 600 | 0.553 | 0.614 | 0.473 | 0.395 | 0.630 |

### Third-order force constants

Each atom of the primitive cell was moved by ±0.03 Å along each axis, together with each atom within 6.03 Å of it, in a supercell of 128 atoms. That took 45,864 supercells. From the force F on a third atom, Φ = −[F(+,+) − F(+,−) − F(−,+) + F(−,−)]/(4h²), where h is the step. The constants were kept for the 24,542 ordered sets of three atoms, the first in the primitive cell, that all lie within that range of one another. They should not depend on the order of the three, and averaging over the orders changed them by 0.27%. They should also sum to zero over any one atom, since moving the whole crystal costs nothing. The cut-off breaks that rule slightly, and restoring it changed them by 0.24%.

### Widths

A mode decays into two others, or merges with one, at a rate given by the golden rule, and its width is that rate over 2π. The sum runs over a mesh of 160 wave vectors, of which 53 are distinct, with tetrahedra for the conservation of energy. Natural isotopes add a width that doesn't depend on temperature. Widths here are full widths in THz, and a lifetime is τ = 1/(2π × width). These are the optical modes at Γ. The rule fails for a mode that is wider than its frequency, and overstates the isotopes' width in a flat branch. No separate long-range electric term is added to the phonons, so the splitting of longitudinal from transverse optical modes is missing at Γ and rough near it.

| Mode | THz | Width at 100 K | 300 K | 600 K | From isotopes | Lifetime at 300 K (ps) |
| --- | --- | --- | --- | --- | --- | --- |
| 4 | 0.75 | 0.0775 | 0.2472 | 0.4979 | 0.0000 | 0.644 |
| 5 | 0.95 | 0.0843 | 0.2663 | 0.5353 | 0.0000 | 0.598 |
| 6 | 0.96 | 0.0493 | 0.1585 | 0.3194 | 0.0000 | 1.00 |
| 7 | 1.10 | 0.0991 | 0.3133 | 0.6300 | 0.0000 | 0.508 |
| 8 | 1.31 | 0.0456 | 0.1464 | 0.2949 | 0.0000 | 1.09 |
| 9 | 1.31 | 0.0834 | 0.2620 | 0.5265 | 0.0000 | 0.607 |
| 10 | 1.33 | 0.0362 | 0.1176 | 0.2371 | 0.0000 | 1.35 |
| 11 | 1.44 | 0.0400 | 0.1279 | 0.2574 | 0.0000 | 1.24 |
| 12 | 1.47 | 0.0483 | 0.1534 | 0.3086 | 0.0000 | 1.04 |
| 13 | 1.48 | 0.0405 | 0.1291 | 0.2600 | 0.0000 | 1.23 |
| 14 | 1.49 | 0.0378 | 0.1207 | 0.2430 | 0.0000 | 1.32 |
| 15 | 1.53 | 0.0610 | 0.1969 | 0.3971 | 0.0000 | 0.808 |
| 16 | 1.55 | 0.0515 | 0.1652 | 0.3325 | 0.0000 | 0.964 |
| 17 | 1.59 | 0.0411 | 0.1311 | 0.2639 | 0.0000 | 1.21 |
| 18 | 1.74 | 0.0359 | 0.1137 | 0.2288 | 0.0000 | 1.40 |
| 19 | 1.79 | 0.0282 | 0.0907 | 0.1830 | 0.0000 | 1.75 |
| 20 | 1.81 | 0.0254 | 0.0791 | 0.1589 | 0.0000 | 2.01 |
| 21 | 1.81 | 0.0361 | 0.1126 | 0.2262 | 0.0000 | 1.41 |
| 22 | 1.87 | 0.0269 | 0.0841 | 0.1691 | 0.0000 | 1.89 |
| 23 | 1.92 | 0.0282 | 0.0877 | 0.1762 | 0.0000 | 1.81 |
| 24 | 1.97 | 0.0377 | 0.1173 | 0.2356 | 0.0000 | 1.36 |
| 25 | 1.98 | 0.0432 | 0.1328 | 0.2663 | 0.0000 | 1.20 |
| 26 | 2.06 | 0.0274 | 0.0872 | 0.1756 | 0.0000 | 1.82 |
| 27 | 2.07 | 0.0362 | 0.1132 | 0.2274 | 0.0000 | 1.41 |
| 28 | 2.13 | 0.0682 | 0.2084 | 0.4176 | 0.0000 | 0.764 |
| 29 | 2.16 | 0.0800 | 0.2498 | 0.5018 | 0.0000 | 0.637 |
| 30 | 2.23 | 0.1352 | 0.4087 | 0.8184 | 0.0001 | 0.389 |
| 31 | 2.29 | 0.1062 | 0.3255 | 0.6530 | 0.0001 | 0.489 |
| 32 | 2.36 | 0.0951 | 0.2924 | 0.5868 | 0.0000 | 0.544 |
| 33 | 2.39 | 0.0735 | 0.2237 | 0.4482 | 0.0001 | 0.711 |
| 34 | 2.40 | 0.0636 | 0.1928 | 0.3861 | 0.0001 | 0.825 |
| 35 | 2.57 | 0.1775 | 0.5360 | 1.0730 | 0.0000 | 0.297 |
| 36 | 2.61 | 0.1411 | 0.4246 | 0.8500 | 0.0001 | 0.375 |
| 37 | 2.71 | 0.0726 | 0.2206 | 0.4423 | 0.0001 | 0.721 |
| 38 | 2.76 | 0.1006 | 0.2985 | 0.5967 | 0.0001 | 0.533 |
| 39 | 2.76 | 0.0554 | 0.1650 | 0.3299 | 0.0000 | 0.964 |
| 40 | 2.78 | 0.1071 | 0.3225 | 0.6457 | 0.0001 | 0.493 |
| 41 | 2.87 | 0.1087 | 0.3241 | 0.6480 | 0.0001 | 0.491 |
| 42 | 2.92 | 0.1234 | 0.3656 | 0.7306 | 0.0001 | 0.435 |
| 43 | 3.00 | 0.1249 | 0.3811 | 0.7644 | 0.0001 | 0.418 |
| 44 | 3.08 | 0.0802 | 0.2426 | 0.4860 | 0.0002 | 0.656 |
| 45 | 3.31 | 0.0794 | 0.2473 | 0.4973 | 0.0002 | 0.643 |
| 46 | 3.36 | 0.0762 | 0.2474 | 0.5001 | 0.0001 | 0.643 |
| 47 | 3.47 | 0.0881 | 0.2686 | 0.5389 | 0.0002 | 0.592 |
| 48 | 3.56 | 0.0965 | 0.3124 | 0.6333 | 0.0002 | 0.509 |
| 49 | 3.60 | 0.0701 | 0.2130 | 0.4273 | 0.0001 | 0.747 |
| 50 | 3.60 | 0.0932 | 0.2962 | 0.5973 | 0.0002 | 0.537 |
| 51 | 3.70 | 0.0897 | 0.2839 | 0.5721 | 0.0004 | 0.560 |
| 52 | 3.83 | 0.1714 | 0.5091 | 1.0184 | 0.0002 | 0.312 |
| 53 | 3.90 | 0.1279 | 0.3854 | 0.7722 | 0.0003 | 0.413 |
| 54 | 4.21 | 0.1280 | 0.3895 | 0.7815 | 0.0000 | 0.409 |
| 55 | 5.41 | 0.1036 | 0.3274 | 0.6597 | 0.0000 | 0.486 |
| 56 | 5.93 | 0.0664 | 0.2055 | 0.4132 | 0.0000 | 0.775 |
| 57 | 6.42 | 0.0770 | 0.2291 | 0.4589 | 0.0001 | 0.695 |
| 58 | 6.48 | 0.0701 | 0.2176 | 0.4381 | 0.0001 | 0.731 |
| 59 | 6.61 | 0.0950 | 0.3038 | 0.6137 | 0.0002 | 0.524 |
| 60 | 6.69 | 0.0975 | 0.3133 | 0.6330 | 0.0002 | 0.508 |
| 61 | 6.94 | 0.1177 | 0.3269 | 0.6498 | 0.0000 | 0.487 |
| 62 | 7.15 | 0.1284 | 0.3514 | 0.6974 | 0.0024 | 0.450 |
| 63 | 7.17 | 0.1573 | 0.4180 | 0.8262 | 0.0022 | 0.379 |
| 64 | 7.91 | 0.0936 | 0.2573 | 0.5102 | 0.0005 | 0.617 |
| 65 | 7.95 | 0.0907 | 0.2544 | 0.5056 | 0.0006 | 0.624 |
| 66 | 8.06 | 0.0378 | 0.1082 | 0.2156 | 0.0022 | 1.44 |
| 67 | 8.19 | 0.0301 | 0.0881 | 0.1759 | 0.0007 | 1.79 |
| 68 | 8.24 | 0.0805 | 0.2179 | 0.4312 | 0.0003 | 0.729 |
| 69 | 8.30 | 0.0562 | 0.1525 | 0.3017 | 0.0007 | 1.04 |
| 70 | 8.38 | 0.0582 | 0.1597 | 0.3166 | 0.0011 | 0.989 |
| 71 | 8.54 | 0.0535 | 0.1469 | 0.2911 | 0.0002 | 1.08 |
| 72 | 8.55 | 0.0365 | 0.1014 | 0.2014 | 0.0004 | 1.56 |
| 73 | 8.65 | 0.0381 | 0.1069 | 0.2124 | 0.0015 | 1.47 |
| 74 | 8.92 | 0.0733 | 0.1927 | 0.3798 | 0.0008 | 0.823 |
| 75 | 8.97 | 0.0696 | 0.1771 | 0.3477 | 0.0015 | 0.891 |
| 76 | 9.24 | 0.0917 | 0.2387 | 0.4699 | 0.0009 | 0.664 |
| 77 | 9.35 | 0.0829 | 0.2090 | 0.4096 | 0.0008 | 0.759 |
| 78 | 9.44 | 0.0680 | 0.1723 | 0.3377 | 0.0006 | 0.921 |
| 79 | 9.85 | 0.0876 | 0.2130 | 0.4154 | 0.0004 | 0.746 |
| 80 | 10.22 | 0.0467 | 0.1132 | 0.2206 | 0.0033 | 1.37 |
| 81 | 21.57 | 0.0133 | 0.0450 | 0.0920 | 0.0561 | 1.57 |
| 82 | 21.70 | 0.0137 | 0.0476 | 0.0977 | 0.0135 | 2.61 |
| 83 | 21.78 | 0.0096 | 0.0325 | 0.0666 | 0.0123 | 3.55 |
| 84 | 21.85 | 0.0187 | 0.0656 | 0.1350 | 0.0138 | 2.00 |
| 85 | 21.89 | 0.0056 | 0.0179 | 0.0363 | 0.0288 | 3.41 |
| 86 | 21.93 | 0.0083 | 0.0271 | 0.0551 | 0.0167 | 3.63 |
| 87 | 21.96 | 0.0068 | 0.0217 | 0.0438 | 0.0307 | 3.04 |
| 88 | 21.98 | 0.0102 | 0.0343 | 0.0699 | 0.0259 | 2.64 |
| 89 | 22.00 | 0.0074 | 0.0233 | 0.0470 | 0.0244 | 3.34 |
| 90 | 22.06 | 0.0039 | 0.0129 | 0.0262 | 0.0333 | 3.45 |
| 91 | 22.17 | 0.0152 | 0.0500 | 0.1019 | 0.0087 | 2.71 |
| 92 | 22.35 | 0.0082 | 0.0251 | 0.0503 | 0.0398 | 2.46 |
| 93 | 22.37 | 0.0123 | 0.0380 | 0.0765 | 0.0617 | 1.60 |
| 94 | 22.41 | 0.0049 | 0.0142 | 0.0283 | 0.0417 | 2.84 |
| 95 | 22.79 | 0.0185 | 0.0496 | 0.0971 | 0.0009 | 3.15 |
| 96 | 22.89 | 0.0341 | 0.0891 | 0.1736 | 0.0252 | 1.39 |

Over the whole mesh at 300 K, with the branches numbered by frequency and the means weighted by heat capacity:

| Branch | Mean THz | Heat capacity (kJ/(m³ K)) | Mean speed (km/s) | Mean width (THz) | Particle conductivity (mW/(m K)) |
| --- | --- | --- | --- | --- | --- |
| 1 | 0.65 | 19.0 | 1.428 | 0.0922 | 38.6 |
| 2 | 0.79 | 19.2 | 1.273 | 0.0918 | 31.5 |
| 3 | 0.95 | 19.2 | 0.918 | 0.1403 | 17.7 |
| 4 | 1.05 | 19.3 | 0.579 | 0.1469 | 3.4 |
| 5 | 1.12 | 19.3 | 0.565 | 0.1505 | 3.0 |
| 6 | 1.18 | 19.3 | 0.562 | 0.1440 | 3.0 |
| 7 | 1.26 | 19.3 | 0.500 | 0.1433 | 3.0 |
| 8 | 1.30 | 19.3 | 0.412 | 0.1341 | 1.7 |
| 9 | 1.36 | 19.3 | 0.364 | 0.1301 | 1.4 |
| 10 | 1.40 | 19.3 | 0.313 | 0.1234 | 1.0 |
| 11 | 1.44 | 19.3 | 0.284 | 0.1217 | 0.9 |
| 12 | 1.47 | 19.3 | 0.310 | 0.1219 | 1.3 |
| 13 | 1.50 | 19.3 | 0.309 | 0.1232 | 1.1 |
| 14 | 1.53 | 19.3 | 0.327 | 0.1248 | 1.1 |
| 15 | 1.57 | 19.3 | 0.371 | 0.1336 | 1.5 |
| 16 | 1.61 | 19.3 | 0.378 | 0.1348 | 1.4 |
| 17 | 1.65 | 19.3 | 0.352 | 0.1284 | 1.3 |
| 18 | 1.70 | 19.2 | 0.379 | 0.1287 | 1.5 |
| 19 | 1.74 | 19.2 | 0.355 | 0.1313 | 1.3 |
| 20 | 1.78 | 19.2 | 0.359 | 0.1338 | 1.3 |
| 21 | 1.82 | 19.2 | 0.400 | 0.1349 | 1.6 |
| 22 | 1.87 | 19.2 | 0.435 | 0.1301 | 1.9 |
| 23 | 1.92 | 19.2 | 0.387 | 0.1352 | 1.5 |
| 24 | 1.97 | 19.2 | 0.418 | 0.1416 | 1.6 |
| 25 | 2.02 | 19.2 | 0.326 | 0.1574 | 1.4 |
| 26 | 2.07 | 19.2 | 0.320 | 0.1767 | 0.9 |
| 27 | 2.12 | 19.2 | 0.319 | 0.1991 | 0.7 |
| 28 | 2.17 | 19.2 | 0.349 | 0.2108 | 0.8 |
| 29 | 2.22 | 19.2 | 0.366 | 0.2242 | 0.9 |
| 30 | 2.28 | 19.2 | 0.428 | 0.2620 | 1.0 |
| 31 | 2.34 | 19.1 | 0.357 | 0.2832 | 0.7 |
| 32 | 2.38 | 19.1 | 0.320 | 0.2977 | 0.4 |
| 33 | 2.44 | 19.1 | 0.362 | 0.3092 | 0.7 |
| 34 | 2.50 | 19.1 | 0.417 | 0.2807 | 0.8 |
| 35 | 2.55 | 19.1 | 0.415 | 0.3125 | 0.7 |
| 36 | 2.62 | 19.1 | 0.371 | 0.3343 | 0.6 |
| 37 | 2.69 | 19.1 | 0.364 | 0.3083 | 0.7 |
| 38 | 2.77 | 19.1 | 0.358 | 0.3125 | 0.6 |
| 39 | 2.83 | 19.0 | 0.354 | 0.3233 | 0.5 |
| 40 | 2.87 | 19.0 | 0.299 | 0.3171 | 0.4 |
| 41 | 2.99 | 19.0 | 0.509 | 0.3259 | 1.0 |
| 42 | 3.09 | 19.0 | 0.510 | 0.3205 | 1.0 |
| 43 | 3.16 | 19.0 | 0.527 | 0.2931 | 1.2 |
| 44 | 3.25 | 18.9 | 0.461 | 0.2877 | 0.9 |
| 45 | 3.34 | 18.9 | 0.399 | 0.2951 | 0.7 |
| 46 | 3.40 | 18.9 | 0.350 | 0.3130 | 0.5 |
| 47 | 3.49 | 18.9 | 0.304 | 0.2925 | 0.4 |
| 48 | 3.54 | 18.9 | 0.296 | 0.3206 | 0.3 |
| 49 | 3.62 | 18.8 | 0.330 | 0.3580 | 0.4 |
| 50 | 3.69 | 18.8 | 0.273 | 0.3781 | 0.2 |
| 51 | 3.76 | 18.8 | 0.344 | 0.3960 | 0.4 |
| 52 | 3.86 | 18.8 | 0.391 | 0.3617 | 0.5 |
| 53 | 3.98 | 18.7 | 0.316 | 0.3899 | 0.3 |
| 54 | 4.13 | 18.7 | 0.199 | 0.4016 | 0.1 |
| 55 | 5.54 | 18.1 | 0.527 | 0.2867 | 1.2 |
| 56 | 5.83 | 18.0 | 0.340 | 0.2185 | 0.6 |
| 57 | 6.49 | 17.7 | 0.222 | 0.2259 | 0.3 |
| 58 | 6.58 | 17.7 | 0.310 | 0.2384 | 0.5 |
| 59 | 6.69 | 17.6 | 0.304 | 0.2963 | 0.4 |
| 60 | 6.80 | 17.6 | 0.373 | 0.3076 | 0.5 |
| 61 | 7.07 | 17.4 | 0.369 | 0.3451 | 0.5 |
| 62 | 7.18 | 17.4 | 0.355 | 0.3686 | 0.4 |
| 63 | 7.36 | 17.3 | 0.611 | 0.3481 | 1.3 |
| 64 | 7.62 | 17.1 | 0.812 | 0.2727 | 2.9 |
| 65 | 7.81 | 17.0 | 0.532 | 0.1943 | 2.0 |
| 66 | 7.90 | 17.0 | 0.579 | 0.1875 | 2.3 |
| 67 | 8.05 | 16.9 | 0.249 | 0.2318 | 0.4 |
| 68 | 8.15 | 16.8 | 0.316 | 0.2451 | 0.5 |
| 69 | 8.26 | 16.8 | 0.494 | 0.1595 | 1.7 |
| 70 | 8.40 | 16.7 | 0.481 | 0.1313 | 1.9 |
| 71 | 8.63 | 16.6 | 0.398 | 0.1182 | 1.8 |
| 72 | 8.74 | 16.5 | 0.594 | 0.1360 | 2.8 |
| 73 | 8.86 | 16.4 | 0.631 | 0.1438 | 3.2 |
| 74 | 8.99 | 16.3 | 0.508 | 0.1610 | 2.0 |
| 75 | 9.12 | 16.3 | 0.761 | 0.1639 | 4.1 |
| 76 | 9.27 | 16.2 | 0.836 | 0.1773 | 4.1 |
| 77 | 9.45 | 16.1 | 0.731 | 0.1780 | 3.2 |
| 78 | 9.67 | 15.9 | 1.065 | 0.1991 | 5.5 |
| 79 | 10.05 | 15.7 | 1.061 | 0.2232 | 5.1 |
| 80 | 10.26 | 15.5 | 0.525 | 0.2213 | 1.6 |
| 81 | 21.57 | 7.8 | 0.177 | 0.0784 | 0.2 |
| 82 | 21.65 | 7.8 | 0.266 | 0.0572 | 0.6 |
| 83 | 21.75 | 7.7 | 0.182 | 0.0654 | 0.3 |
| 84 | 21.80 | 7.7 | 0.205 | 0.0772 | 0.3 |
| 85 | 21.88 | 7.6 | 0.226 | 0.0630 | 0.5 |
| 86 | 21.95 | 7.6 | 0.271 | 0.0532 | 0.8 |
| 87 | 22.03 | 7.5 | 0.236 | 0.0618 | 0.6 |
| 88 | 22.07 | 7.5 | 0.270 | 0.0621 | 0.7 |
| 89 | 22.19 | 7.4 | 0.365 | 0.0454 | 1.4 |
| 90 | 22.27 | 7.4 | 0.393 | 0.0512 | 1.8 |
| 91 | 22.33 | 7.3 | 0.340 | 0.0636 | 1.2 |
| 92 | 22.39 | 7.3 | 0.223 | 0.0717 | 0.4 |
| 93 | 22.44 | 7.3 | 0.293 | 0.0702 | 0.6 |
| 94 | 22.50 | 7.2 | 0.359 | 0.0591 | 1.2 |
| 95 | 22.91 | 7.0 | 0.479 | 0.1067 | 0.9 |
| 96 | 23.05 | 6.9 | 0.465 | 0.1510 | 0.7 |

The heat capacity comes to 1.59 MJ/(m³ K), and the last column to 0.206 W/(m K). The mean mode moves at 0.44 km/s and has a width of 0.21 THz, against a mean spacing between branches of 23.20/96 = 0.24 THz. Weighted by the particle conductivity, the median speed is 1.14 km/s, the median lifetime 1.4 ps and the median mean free path 1.3 nm.

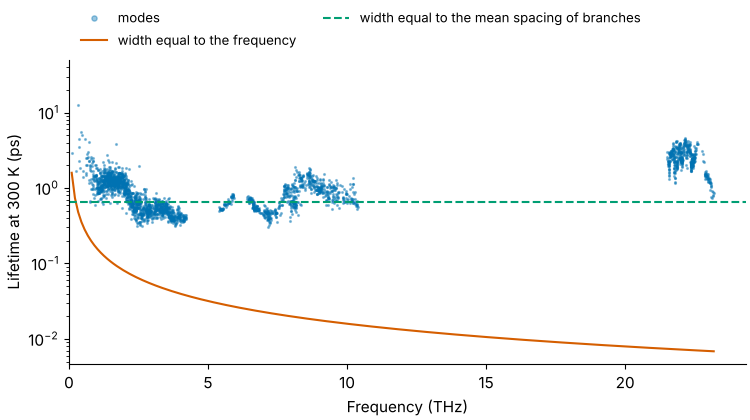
The lifetimes at 300 K of 2,500 modes of F1, picked at random from the mesh's distinct wave vectors. Modes below the dashed line overlap their neighbours, as do some above it where branches crowd. Below the solid line a mode would hardly oscillate, and none of those drawn lies there.

### The conductivity

Conductivities are in W/(m K). x, y and z are the Cartesian axes in which the conventional cell's unit vectors are a = (1.000, −0.002, −0.007), b = (−0.004, 1.000, 0.003), c = (−0.009, −0.019, 1.000).

| T (K) | xx | yy | zz | yz | xz | xy | Mean as particles | Mean between branches | Mean in total | Width ÷ frequency, capped at 100%, mean by heat capacity |
| --- | --- | --- | --- | --- | --- | --- | --- | --- | --- | --- |
| 50 | 0.840 | 0.840 | 1.500 | 0.001 | 0.008 | 0.043 | 0.941 | 0.119 | 1.060 | 1.5% |
| 100 | 0.571 | 0.571 | 0.910 | 0.002 | 0.005 | 0.015 | 0.484 | 0.200 | 0.684 | 2.9% |
| 150 | 0.515 | 0.515 | 0.756 | 0.001 | 0.003 | 0.008 | 0.352 | 0.243 | 0.595 | 4.1% |
| 200 | 0.488 | 0.488 | 0.677 | 0.001 | 0.003 | 0.005 | 0.282 | 0.269 | 0.551 | 5.2% |
| 300 | 0.462 | 0.462 | 0.593 | 0.001 | 0.002 | 0.002 | 0.206 | 0.299 | 0.505 | 7.3% |
| 400 | 0.447 | 0.447 | 0.545 | 0.002 | 0.003 | 0.001 | 0.164 | 0.316 | 0.480 | 9.4% |
| 500 | 0.437 | 0.437 | 0.513 | 0.003 | 0.003 | 0.000 | 0.136 | 0.326 | 0.462 | 11.4% |
| 600 | 0.429 | 0.429 | 0.490 | 0.003 | 0.004 | 0.000 | 0.116 | 0.333 | 0.449 | 13.5% |
| 750 | 0.420 | 0.419 | 0.465 | 0.004 | 0.004 | −0.001 | 0.095 | 0.339 | 0.435 | 16.6% |
| 900 | 0.413 | 0.413 | 0.448 | 0.004 | 0.004 | −0.002 | 0.081 | 0.343 | 0.424 | 19.8% |

At 300 K the principal values are 0.460, 0.464 and 0.593, and the terms between branches give 59% of the mean. From 300 to 600 K the mean goes as T to the power −0.17, where particles with a classical heat capacity would give −1. The value at 50 K hangs on few modes, and is the least sure.

With the heat capacity C, the mean conductivity gives the diffusivity κ/C, which sets how fast a change of temperature spreads, and the effusivity √(κC), which sets how much heat a surface takes up.

| T (K) | κ (W/(m K)) | C (MJ/(m³ K)) | Diffusivity (mm²/s) | Effusivity (W √s/(m² K)) |
| --- | --- | --- | --- | --- |
| 100 | 0.684 | 1.11 | 0.617 | 870 |
| 300 | 0.505 | 1.59 | 0.318 | 900 |
| 600 | 0.449 | 1.77 | 0.254 | 890 |

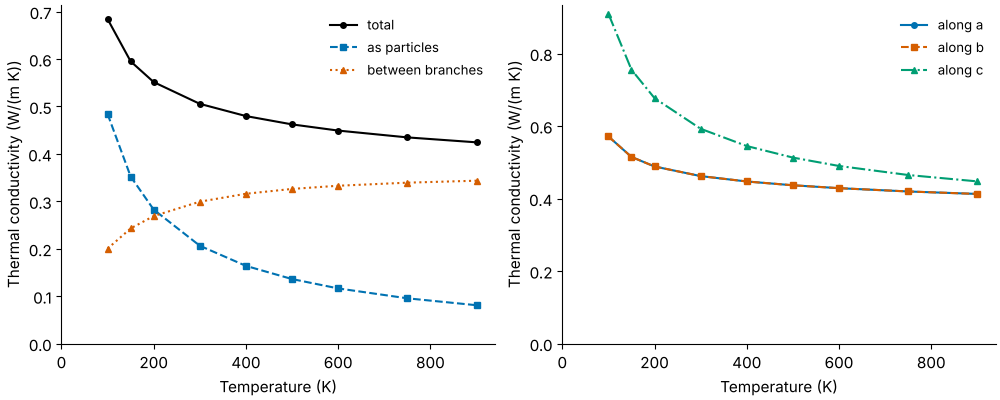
The lattice's thermal conductivity of F1, from the first run (on a mesh, with Lorentzian lines), as the mean over directions with its two parts (left), and in total along the conventional cell's axes (right).

### Which phonons carry it

| Frequency (THz) | Particle conductivity at 300 K (mW/(m K)) |
| --- | --- |
| 0.00 to 1.16 | 95.3 |
| 1.16 to 2.32 | 34.0 |
| 2.32 to 3.48 | 11.4 |
| 3.48 to 4.64 | 2.6 |
| 4.64 to 5.80 | 1.5 |
| 5.80 to 6.96 | 1.9 |
| 6.96 to 8.12 | 9.9 |
| 8.12 to 9.28 | 19.2 |
| 9.28 to 10.44 | 18.0 |
| 10.44 to 11.60 | 0.0 |
| 11.60 to 12.76 | 0.0 |
| 12.76 to 13.92 | 0.0 |
| 13.92 to 15.08 | 0.0 |
| 15.08 to 16.24 | 0.0 |
| 16.24 to 17.40 | 0.0 |
| 17.40 to 18.56 | 0.0 |
| 18.56 to 19.72 | 0.0 |
| 19.72 to 20.88 | 0.0 |
| 20.88 to 22.04 | 3.0 |
| 22.04 to 23.20 | 9.3 |

| Mean free path up to (nm) | Share of the particle conductivity |
| --- | --- |
| 0.12 | 0.5% |
| 0.24 | 3.8% |
| 0.48 | 15.0% |
| 0.96 | 39.1% |
| 1.9 | 58.2% |
| 3.9 | 71.3% |
| 7.7 | 86.5% |
| 15 | 96.6% |

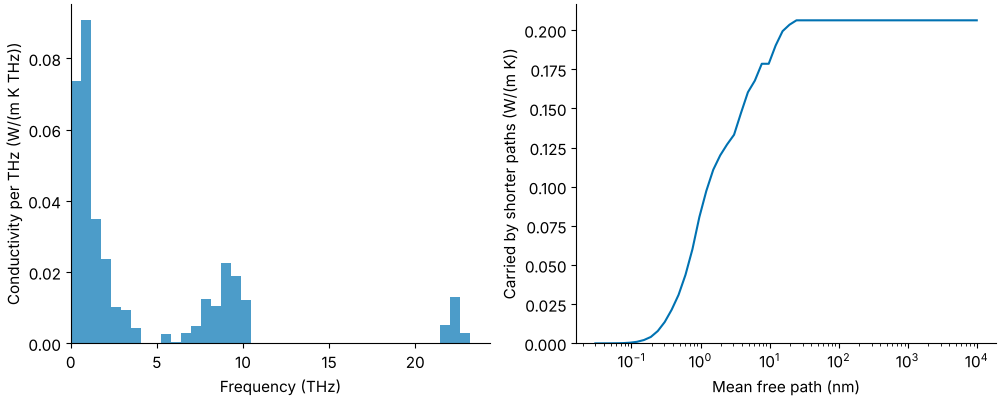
Which phonons of F1 carry the particle part of the conductivity at 300 K, by frequency (left) and accumulated over mean free path (right). Half of it comes from under 1.4 THz, and half from paths shorter than 1.3 nm.

Walls a distance L apart add a rate of about v/L to each mode. This is the mean conductivity with them, taking the terms between branches as unchanged, beside that of an isotopically pure crystal.

| T (K) | Large crystal | L = 10 nm | L = 30 nm | L = 100 nm | L = 1,000 nm | No isotopes |
| --- | --- | --- | --- | --- | --- | --- |
| 100 | 0.684 | 0.477 | 0.565 | 0.633 | 0.678 | 0.685 |
| 300 | 0.505 | 0.464 | 0.487 | 0.499 | 0.505 | 0.516 |
| 600 | 0.449 | 0.435 | 0.444 | 0.447 | 0.449 | 0.456 |

### Convergence

At 300 K, as means over directions in W/(m K):

| Run | Wave vectors | Range of the constants (Å) | As particles | Between branches | Total |
| --- | --- | --- | --- | --- | --- |
| Main | 160 | 6.03 | 0.206 | 0.299 | 0.505 |
| Coarser mesh | 72 | 6.03 | 0.191 | 0.308 | 0.498 |
| Coarser mesh and shorter range | 72 | 4.94 | 0.187 | 0.308 | 0.495 |

The bar below also uses the test against r²SCAN+rVV10 that was made for the thermal expansion, in which the potential's harmonic forces were 0.99 times DFT's, and its anharmonic ones 0.99 times.

The runs' differences give an error bar on the mean at 300 K. Where the finer mesh gives more, what a mesh misses is taken to go as its spacing. The particle part goes as the harmonic constants to the power 3.5, over the square of the cubic ones, and the coherence roughly as the root of the harmonic ones. Scaling each set to match DFT's forces gives the last two rows.

| Source | Arithmetic | Change (W/(m K)) |
| --- | --- | --- |
| Mesh, carried on to an endless one | (0.505 − 0.498)/(∛(160/72) − 1) | 0.023 |
| Range of the constants | 0.495 − 0.498 | −0.003 |
| The potential against DFT, in the particle part | 0.206 × (0.99²/0.99^3.5 − 1) | 0.003 |
| The potential against DFT, in the coherence | 0.299 × (1/√0.99 − 1) | 0.002 |

The root of the sum of their squares is 0.023 W/(m K).

A finite mesh misses the longest sound waves, and relaxation times treat collisions that keep the crystal momentum as if they resisted the flow. Both tend to make the value too low, and leaving out four-phonon scattering and defects makes it too high.

## The polymorph's values

At 300 K the mean is 0.505 ± 0.023 W/(m K). That bar is the mean's alone, and covers the mesh and the range of the third-order constants, and the potential's difference from DFT. It doesn't cover the harmonic supercell's size, four-phonon scattering, the shift of frequencies with temperature or defects, which may matter more.

At 300 K F1 conducts 0.462, 0.462 and 0.592 W/(m K) along its conventional axes a, b and c. Half of its particle part comes from mean free paths under 1.3 nm, and grains of 30 nm would bring the mean down to 0.487 W/(m K).

With the force constants interpolated between the supercell's own wave vectors, F1 has imaginary modes down to 0.19i THz, which are left out of any sum that meets them. At q = (1/8, −1/8, 0) in the conventional cell's reciprocal axes, interpolation gives 0.19i THz, and a supercell that holds that wave vector gives 0.22 THz. So that mode is an artefact of the interpolation. In F1 55% of the rms force at 600 K isn't harmonic, so its values at that temperature and above are rough. For Cs in F1 45% of the rms force isn't harmonic at 300 K, so that element's motion is rough from there. No separate long-range electric term is added to the phonons, so the splitting of longitudinal from transverse optical modes is missing at Γ and rough near it. The values are for a perfect crystal, and assume that the phase survives at each temperature.




Further known sources of error: the mesh of k-points or wave vectors.